# The orderings of Mg5Sn4O2F14 on framework F1

The nominal charges in Mg5Sn4O2F14 are Mg +2, Sn +2, O -2 and F -1. This lists ways in which its elements can be arranged on one framework, each relaxed, atoms and cell together. These energies come from a learned interatomic potential, not from DFT, and are for static structures at zero pressure.

Framework F1 was taken from state S1. In its cell of 50 atoms, O and F share sites, which gives 35960 arrangements. With the shared sites taken as alike it has space group P1, and 1 symmetry operations map the cell on itself. 1704 distinct ones were relaxed. A lattice cluster expansion proposed most of them, by importance sampling, but every energy is the potential's own. In 120 the atoms left the framework as they relaxed.

The mean cell, in Å and degrees: a 5.425, b 9.882, c 13.016, α 90.1, β 84.9, γ 90.4
Its other atoms, in fractional coordinates:
Mg 0.511 0.641 0.445
Mg 0.003 0.849 0.449
Mg 0.983 0.143 0.557
Mg 0.489 0.348 0.554
Mg 0.999 0.490 0.494
Mg 0.492 0.993 0.500
Mg 0.734 0.359 0.757
Mg 0.236 0.129 0.759
Mg 0.243 0.639 0.247
Mg 0.756 0.866 0.242
Sn 0.701 0.398 0.233
Sn 0.238 0.141 0.269
Sn 0.251 0.615 0.736
Sn 0.739 0.870 0.749
Sn 0.745 0.617 0.998
Sn 0.246 0.880 0.036
Sn 0.737 0.115 0.988
Sn 0.249 0.375 0.988
The shared sites:
1 0.628 0.790 0.927
2 0.100 0.692 0.922
3 0.381 0.202 0.080
4 0.876 0.285 0.082
5 0.167 0.301 0.501
6 0.656 0.181 0.508
7 0.790 0.432 0.616
8 0.273 0.052 0.618
9 0.226 0.555 0.381
10 0.711 0.934 0.384
11 0.424 0.293 0.700
12 0.925 0.197 0.702
13 0.633 0.285 0.896
14 0.136 0.203 0.895
15 0.876 0.772 0.112
16 0.483 0.953 0.184
17 0.025 0.965 0.807
18 0.806 0.956 0.572
19 0.053 0.786 0.304
20 0.566 0.701 0.296
21 0.179 0.031 0.430
22 0.686 0.454 0.426
23 0.331 0.803 0.499
24 0.833 0.683 0.497
25 0.863 0.247 0.297
26 0.360 0.697 0.109
27 0.317 0.531 0.569
28 0.538 0.525 0.810
29 0.039 0.496 0.201
30 0.990 0.012 0.192
31 0.018 0.455 0.806
32 0.522 0.027 0.802

Each line gives the elements on the shared sites in that order, the space group before relaxing if it isn't P1, the number of arrangements that symmetry makes the same as this one, the relaxed volume in Å³/atom, and the energy in meV per atom above the lowest state of Mg5Sn4O2F14 that the search found. These are the 100 lowest of the 1704, in no order.

F F O O F F F F F F F F F F F F F O F F F F F F F F F O F F F F, ×1, 13.89, +15.4
O F O O F F F F F F F F F F F F F F F F F F F F F F F F F F F O, ×1, 14.06, +14.6
O F F O F F F F F F F F F O F F F F F F O F F F F F F F F F F F, ×1, 13.85, +17.5
O F F O F F F F F F F F F F F O F F F F F F F F F F O F F F F F, ×1, 13.90, +19.4
F O F O F F F F F F F F F F F F F F F F O F F F F F F O F F F F, ×1, 13.80, +16.4
F O F O F F F F F F F F F F F F F O F F F F F F F F F F F F O F, ×1, 13.87, +14.6
O O O F F F F F F F F F F F F F F F F F F F F F F F F F F O F F, ×1, 13.92, +16.6
O F F O F F F F F F F F F F F F F F F F O F F F F F O F F F F F, ×1, 13.85, +8.4
O F O F F F F F F F F F F F F F F F F F F O F F F F O F F F F F, ×1, 13.93, +12.3
O O F O F F F F F F F F O F F F F F F F F F F F F F F F F F F F, ×1, 13.97, +17.7
F O O O F F F F F F F F F F F F O F F F F F F F F F F F F F F F, ×1, 13.88, +17.8
O F F O F F F F F F F F F F F F F F F F F F F F F O O F F F F F, ×1, 13.86, +14.4
F F O O F F F F F F F F F F F F F O F F F F F F F F F F F F O F, ×1, 13.97, +18.5
O O O F F F F F F F F F F F F F F F F F F F F F F F F O F F F F, ×1, 13.79, +15.2
O F F O F F F F F F F F F F F F O F F F F F F F F F O F F F F F, ×1, 13.86, +17.4
F O O O F F F F F F F F F F F F F F F F F F F F F O F F F F F F, ×1, 13.91, +19.2
O F F O F F F F F F F F F F F F F F F F F O F F F O F F F F F F, ×1, 13.97, +15.6
O O F O F F F F F F F F F F F F F F F F F F F F F F F F F F F O, ×1, 13.91, +16.2
F O F O F F F F F F F F F F F F F O F F F F F F F F F O F F F F, ×1, 13.84, +14.9
F O O O F F F F F F F F F F F F F F F F F F F F F F F F O F F F, ×1, 13.99, +18.9
F O O O F F F F F F F F F F F F F O F F F F F F F F F F F F F F, ×1, 13.90, +4.3
O F O F F F F F F F F F F F F F F O F F O F F F F F F F F F F F, ×1, 13.93, +17.1, left the framework
F O F O F F F F F F F F F F F F F F F F O F F F F F F F F F O F, ×1, 13.98, +17.6
F O O F F F F F F F F F O F F F F O F F F F F F F F F F F F F F, ×1, 13.91, +15.7
O F F O F F F F F F F F F O F F F F F F F F F F F O F F F F F F, ×1, 14.03, +18.0
O F F O F F F F F F F F F F F F F F F F F F F F F F O F O F F F, ×1, 13.96, +12.7
O F F O F F F F F F F F F F O F F F F F O F F F F F F F F F F F, ×1, 13.81, +16.6
F O O O F F F F F F F F F F F F F F F F F F F F F F O F F F F F, ×1, 13.95, +7.6, left the framework
O O F O F F F F F F F F F F F F F F F F F F F F F F F F F O F F, ×1, 13.92, +15.9
O F O O F F F F F F F F F F F F F F F F F F F F F F F O F F F F, ×1, 13.85, +12.3
O F F O F F F F F F F F F F F F F F F F F F F F O F O F F F F F, ×1, 13.94, +16.7
O F F O F F F F F F F F F O F F F F F F F F F F O F F F F F F F, ×1, 14.02, +18.4
O F F F F F F F F F F F O O F F F F F F F F F F F F O F F F F F, ×1, 13.97, +17.2
O F F O F F F F F F F F F O F F F F F F F F F F F F O F F F F F, ×1, 13.97, +10.8
F F O O F F F F F F F F F F F F F F F F F F F F F F O F F F O F, ×1, 13.96, +19.3
O F F O F F F F F F F F F F F F F F F F F F F F F O F F O F F F, ×1, 14.02, +18.6
O O F F F F F F F F F F F O F F O F F F F F F F F F F F F F F F, ×1, 14.14, +16.2
O O F O F F F F F F F F F F F F F F F F F F F F F F F F F F O F, ×1, 13.95, +9.6
F O O O F F F F F F F F F F O F F F F F F F F F F F F F F F F F, ×1, 13.97, +12.0
O F F O F F F F F F F F F F F F F F F F O F F F F F F F O F F F, ×1, 13.93, +18.5
F F F O F F F F F F F F F F O F F F F F O F F F F O F F F F F F, ×1, 13.92, +18.5
O F O O F F F F F F F F F F F F F F F F F F F F F F F F F F O F, ×1, 13.93, +17.6
O F F O F F F F F F F F F F O F F F F F F F F F F F O F F F F F, ×1, 13.80, +17.7
F O O F F F F F F F F F F F F F F O F F F F F F F F F O F F F F, ×1, 13.78, +18.9
O O O F F F F F F F F F F F F F F F F F F F F F F F F F F F F O, ×1, 13.96, +14.1
O F O F F F F F F F F F F F F F F F F F F O F F F O F F F F F F, ×1, 13.96, +15.6
F F F O F F F F F F F F F F O F F O F F O F F F F F F F F F F F, ×1, 13.86, +17.9
O O F O F F F F F F F F F F F F F F F F F F F F F F F O F F F F, ×1, 13.75, +12.8
O O O O F F F F F F F F F F F F F F F F F F F F F F F F F F F F, ×1, 13.85, 0.0
O O O F F F F F F F F F O F F F F F F F F F F F F F F F F F F F, ×1, 13.97, +13.2
O O F F F F F F F F F F F F F F F F F F O O F F F F F F F F F F, ×1, 13.78, +17.9
O O F F F F F F F F F F F F F F F F F F O F F F F F F O F F F F, ×1, 13.88, +18.2
O O O F F F F F F F F F F F F F F F F F O F F F F F F F F F F F, ×1, 13.75, +15.0
O O F O F F F F F F F F F F F F F F F F F O F F F F F F F F F F, ×1, 13.84, +10.1, left the framework
O O F O F F F F F F F F F F F F F F F F F F F F O F F F F F F F, ×1, 13.91, +17.5
O O F O F F F F F F F F F F F F F F F F F F F F F F O F F F F F, ×1, 13.88, +14.1
O O F O F F F F F F F F F O F F F F F F F F F F F F F F F F F F, ×1, 14.00, +9.5
F O O O F F F F F F F F F F F F F F F F F F F F F F F F F F O F, ×1, 14.06, +14.3
F O F O F F F F F F F F F F F F F O F F O F F F F F F F F F F F, ×1, 13.88, +11.2
O F O O F F F F F F F F F F O F F F F F F F F F F F F F F F F F, ×1, 13.87, +15.7
O O O F F F F F F F F F F F F O F F F F F F F F F F F F F F F F, ×1, 14.06, +19.4
O O O F F F F F F F F F F F F F F F F F F F F F F F F F O F F F, ×1, 13.81, +16.8
F F O O F F F F F F F F F F O F F F F F F F F F F F O F F F F F, ×1, 13.94, +13.1
O F F O F F F F F F F F F F F F F F F F O F F F F F F F F F F O, ×1, 13.96, +18.9
O O F O F F F F F F F F F F O F F F F F F F F F F F F F F F F F, ×1, 13.78, +18.2
F O F O F F F F F F F F F F F F F O F F F F F F F O F F F F F F, ×1, 13.84, +19.4
O F F F F F F F F F F F F O F F F F F F O F F F F F O F F F F F, ×1, 13.82, +17.5
F O O O F F F F F F F F F F F F F F F F F F F F F F F O F F F F, ×1, 13.88, +12.5
O F O F F F F F F F F F O F F F F F F F F F F F F F O F F F F F, ×1, 13.94, +15.0
F O O F F F F F F F F F F F F F F F F F O F F F F F O F F F F F, ×1, 13.92, +14.2, left the framework
O F O O F F F F F F F F F F F F F F F F F F F F F F O F F F F F, ×1, 13.91, +3.4
F O O F F F F F F F F F F F O F F O F F F F F F F F F F F F F F, ×1, 13.73, +17.0
F O F O F F F F F F F F F F O F F F F F O F F F F F F F F F F F, ×1, 13.90, +14.2
O O F F F F F F F F F F F F F F F F F F O F F F F F F F F F F O, ×1, 13.88, +18.3
O F F O F F F F F F F F F F F F F F F F O F F F F F F F F F O F, ×1, 13.79, +19.1
O F O O F F F F F F F F F F F F F O F F F F F F F F F F F F F F, ×1, 13.88, +10.7, left the framework
O F F O F F F F F F F F F F F F F O F F F F F F F F F O F F F F, ×1, 13.86, +18.6, left the framework
O O O F F F F F F F F F F O F F F F F F F F F F F F F F F F F F, ×1, 13.80, +18.3
F F O O F F F F F F F F F F O F F O F F F F F F F F F F F F F F, ×1, 13.90, +14.5
O F O O F F F F F F F F F F F F F F F F F F F F F O F F F F F F, ×1, 13.99, +9.9
O O O F F F F F F F F F F F F F F F F F F F F F F F O F F F F F, ×1, 13.91, +17.1
F O F O F F F F F F F F F O F F F O F F F F F F F F F F F F F F, ×1, 13.98, +11.5
O O O F F F F F F F F F F F F F F F F F F O F F F F F F F F F F, ×1, 13.91, +7.5
O O F F F F F F F F F F O F F F F F F F O F F F F F F F F F F F, ×1, 13.89, +14.3
O F O O F F F F F F F F F F F F O F F F F F F F F F F F F F F F, ×1, 13.82, +13.7
O O F O F F F F F F F F F F F F F F F F O F F F F F F F F F F F, ×1, 13.85, +4.1
O F O F F F F F F F F F F F F F F F F F F F F F F F O F F O F F, ×1, 13.89, +19.3
F O F O F F F F F F F F F F O F F O F F F F F F F F F F F F F F, ×1, 13.87, +14.8
F F O O F F F F F F F F F F F F O F F F F F F F F F O F F F F F, ×1, 13.94, +18.8
O F F O F F F F F F F F O F F F F F F F F F F F F F O F F F F F, ×1, 13.95, +18.5
F F O O F F F F F F F F F F F F F F F F F F F F F O O F F F F F, ×1, 13.93, +16.4
O O F O F F F F F F F F F F F F O F F F F F F F F F F F F F F F, ×1, 13.80, +18.6
O F O O F F F F F F F F F F F F F F F F O F F F F F F F F F F F, ×1, 13.86, +17.1
O F F O F F F F F F F F F F F F F F F F O F F F F F F O F F F F, ×1, 13.80, +15.2
O F O O F F F F F F F F F F F O F F F F F F F F F F F F F F F F, ×1, 13.99, +15.6
O F F O F F F F F F F F F F F F F F F F F F F F F F O F F F F O, ×1, 13.98, +19.1
F F O O F F F F F F F F F F F F F O F F F F F F F F O F F F F F, ×1, 13.79, +17.0
O F F O F F F F F F F F F F F F F F F F F F F F F O F F F F O F, ×1, 13.98, +17.0
O O F O F F F F F F F F F F F F F O F F F F F F F F F F F F F F, ×1, 13.88, +11.7
O O F O F F F F F F F F F F F F F F F F F F F F F F F F O F F F, ×1, 13.98, +10.0

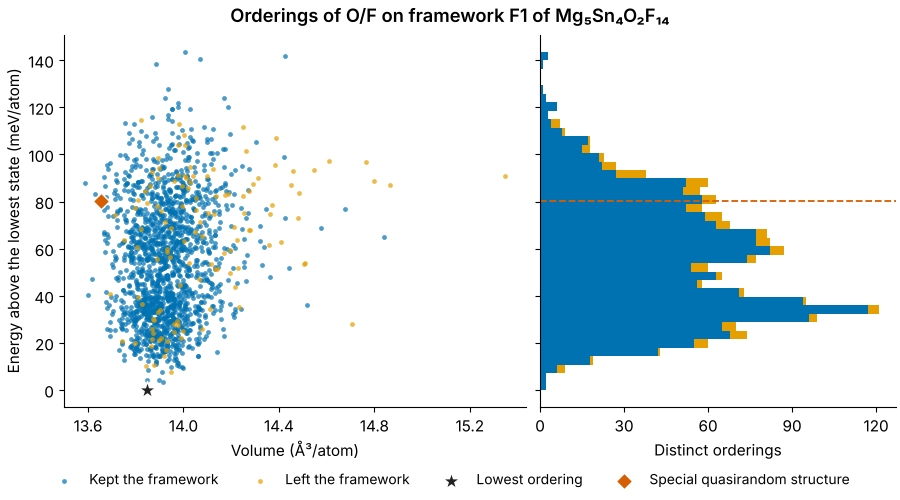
A sample of 1,704 orderings of O/F in the 50-atom cell of framework F1, weighted towards low energies, lies from 0.0 to +143.7 meV/atom once relaxed. The special quasirandom structure lies at +80.3. In 120 the atoms left the framework.
